# Compression and biaxial strain: Mg3TeI10, polymorph S1

The nominal charges in Mg3TeI10 are Mg +2, Te +4 and I -1.

## Compression and biaxial strain of Mg3TeI10, polymorph S1

The elastic constants hold for small strains. These calculations go further, to see how the crystal stiffens under pressure, which of its bonds give way, and what it would cost to hold it to a substrate. They also follow its gap.

### The set-up

The settings and the unstrained structure are those of the elastic constants: VASP with plane waves up to 600 eV and r²SCAN+rVV10, in a cell of 28 atoms with a 3×2×2 k-mesh. There is no spin polarisation or spin–orbit coupling. Normal stresses first have the finite basis's offset taken off, which the strained cells put at 0.019 GPa, with tension positive, times the unstrained volume over the cell's own. The unstrained cell keeps a stress of 0.015 0.011 -0.005 0.015 0.008 0.002 GPa, with tension positive and in the order xx, yy, zz, yz, xz, xy. All pressures, stresses and energies here are counted from the unstrained cell's. A gap is the least over the k-mesh and the two k-points at which an earlier k-mesh had its band edges, so an edge that moved elsewhere, or to another k-point that was equivalent before the strain, would be missed. The k-points are in the calculated cell's reciprocal vectors. A relaxation starts from a guess in the open learned potential PET-OMat, as far as that stays near the start, and DFT takes it to forces under 10 meV/Å, or 20 after eight points. One that doesn't get there may end by repeating its best geometry. For each point the listings have VASP's last cycle, its energy in eV and its stress, and then the largest force. The stress is in kbar, in the order xx, yy, zz, xy, yz, zx, and is positive in compression, so a tenth of the mean of the first three is a pressure in GPa. The unstrained cell's last point was:

```
DAV:   5    -0.584653327179E+03   -0.37962E-08   -0.99433E-09   936   0.258E-04
   1 F= -.58465333E+03 E0= -.58465333E+03  d E =-.860807E-11
  in kB      -0.33261    -0.29482    -0.13402    -0.02414    -0.15493    -0.08248
```

The levels, in eV, are:

```
on the mesh  k = 0.0000 0.0000 0.0000  highest filled 2.1113  lowest empty 4.3044
on the mesh  k = 0.3333 0.0000 0.5000  highest filled 2.0334  lowest empty 4.2130
at an edge   k = 0.0000 0.0000 0.0000  highest filled 2.1113  lowest empty 4.3045
at an edge   k = 0.2500 -0.2500 -0.2500  highest filled 2.0631  lowest empty 4.2109
```

The gap is 4.2109 − 2.1113 = 2.0996 eV.

### Under pressure

At each pressure the cell and the atoms relax to the least enthalpy, E + PV. The cell keeps its atoms and whatever symmetry it has, so a transition that needs a larger or less symmetric one would not show. Space groups are those found within 0.01 Å.

At a target of -0.30 GPa the points were:

```
point 1
DAV:  11    -0.584627911306E+03   -0.10352E-05   -0.38728E-06  1456   0.576E-03
   1 F= -.58462791E+03 E0= -.58462791E+03  d E =-.244942E-14
  in kB      -3.28654    -3.25699    -3.13227    -0.02534    -0.17126    -0.12769
  largest force 6.1 meV/Å
point 2
DAV:   7    -0.584629653043E+03   -0.11622E-05   -0.19652E-06  1064   0.391E-03
   1 F= -.58462965E+03 E0= -.58462965E+03  d E =-.189399E-13
  in kB      -3.34161    -3.30184    -3.12893    -0.02191    -0.15135    -0.06817
  largest force 1.9 meV/Å
```

The last point's cell, positions and forces are:

```
  volume of cell :     1063.99
      direct lattice vectors                 reciprocal lattice vectors
    -7.258117718 -0.000006613 -0.002320898    -0.137789091 -0.047682543  0.038672484
     3.629899385-10.491548249 -0.002667762    -0.000009159 -0.095325338  0.028914112
     2.455454842  4.238631501 13.974887502    -0.000022885 -0.000026116  0.071568869

 POSITION                                       TOTAL-FORCE (eV/Angst)
 -----------------------------------------------------------------------------------
      1.23015     -6.27761      6.96855        -0.000105      0.000024      0.000015
     -2.40722     -4.17556      6.97612         0.000073     -0.000064      0.000029
      1.23446     -2.07737      6.99378        -0.000073      0.000064     -0.000029
      1.22773      2.11932      6.98744        -0.000000      0.000000      0.000000
      0.00000      0.00000      0.00000        -0.000000      0.000000      0.000000
     -2.40291      0.02468      7.00135         0.000105     -0.000024     -0.000015
      2.45637     -3.88546     13.97176        -0.000077     -0.001352     -0.000406
     -3.62913     -2.36747     -0.00186         0.000077      0.001352      0.000406
      2.43541     -4.18714      8.62990        -0.000167     -0.000070     -0.000895
      0.01788     -4.17097      5.31269         0.000092     -0.000206      0.000716
     -1.12331     -6.28666      1.73737         0.001390      0.000023      0.001283
     -3.60817     -2.06579      5.33999         0.000167      0.000070      0.000895
     -4.75208     -4.20366      1.74096         0.000989     -0.000353      0.000707
     -1.19685     -2.08053      1.69277        -0.000198     -0.000895     -0.000356
     -4.96088     -0.00019      1.76792        -0.000064     -0.000198      0.000152
     -3.60631      2.15650     12.27961         0.000420     -0.000177     -0.000052
      0.01580      0.01574      5.33861         0.000269      0.000340      0.000854
      2.43355     -8.40943      1.69029        -0.000420      0.000177      0.000052
      0.02409     -4.17240     12.27713         0.000198      0.000895      0.000356
      3.57932     -2.04927     12.22894        -0.000989      0.000353     -0.000707
     -1.18857     -6.26866      8.63129        -0.000269     -0.000340     -0.000854
     -0.04945      0.03374     12.23253        -0.001390     -0.000023     -0.001283
      3.78811     -6.25274     12.20198         0.000064      0.000198     -0.000152
     -1.19065     -2.08195      8.65721        -0.000092      0.000206     -0.000716
     -4.82559      0.02197      8.66882        -0.000023     -0.000358     -0.001198
      3.65282     -6.27489      5.30108         0.000023      0.000358      0.001198
      0.01562     -8.38417      5.33269         0.000283      0.000310      0.000836
     -1.18838      2.13125      8.63721        -0.000283     -0.000310     -0.000836
 -----------------------------------------------------------------------------------
    total drift:                                0.000000     -0.000000      0.000000
```

The levels, in eV, are:

```
on the mesh  k = 0.0000 0.0000 0.0000  highest filled 1.8867  lowest empty 4.0914
on the mesh  k = 0.3333 0.0000 0.5000  highest filled 1.8213  lowest empty 4.0026
at an edge   k = 0.0000 0.0000 0.0000  highest filled 1.8868  lowest empty 4.0915
at an edge   k = 0.2500 -0.2500 -0.2500  highest filled 1.8483  lowest empty 4.0029
```

The gap is 4.0026 − 1.8868 = 2.1158 eV.

At a target of 0.30 GPa the points were:

```
point 1
DAV:  11    -0.584633117340E+03   -0.96792E-06   -0.33836E-06  1368   0.571E-03
   1 F= -.58463312E+03 E0= -.58463312E+03  d E =-.159961E-18
  in kB       2.62301     2.53450     3.14924    -0.01613    -0.13775    -0.01876
  largest force 16.2 meV/Å
point 2
DAV:   8    -0.584636261609E+03    0.84186E-07   -0.55976E-07  1032   0.210E-03
   1 F= -.58463626E+03 E0= -.58463626E+03  d E =-.359989E-18
  in kB       2.68625     2.70260     2.86411    -0.02708    -0.15702    -0.09434
  largest force 5.5 meV/Å
```

The last point's cell, positions and forces are:

```
  volume of cell :     1020.93
      direct lattice vectors                 reciprocal lattice vectors
    -7.193093685 -0.000067875  0.002383590    -0.139008713 -0.048107344  0.039453343
     3.597289055-10.393828816  0.000887651     0.000010694 -0.096204713  0.029531207
     2.424639713  4.191450259 13.653737299     0.000024267  0.000014653  0.073231213

 POSITION                                       TOTAL-FORCE (eV/Angst)
 -----------------------------------------------------------------------------------
      1.21638     -6.22315      6.81109         0.000004     -0.000143      0.000057
     -2.38985     -4.14069      6.82093        -0.000228      0.000082     -0.000018
      1.21869     -2.06176      6.83608         0.000228     -0.000082      0.000018
      1.21232      2.09573      6.82687        -0.000000      0.000000     -0.000000
      0.00000      0.00000      0.00000        -0.000000      0.000000     -0.000000
     -2.38755      0.02070      6.84592        -0.000004      0.000143     -0.000057
      0.00102     -8.03401      0.00197        -0.000069     -0.002023      0.000022
     -1.17219      1.83156     13.65504         0.000069      0.002023     -0.000022
      2.41032     -4.15158      8.47438        -0.000874     -0.000096     -0.000157
      0.01380     -4.13612      5.15212        -0.000271     -0.000348      0.000331
     -1.13161     -6.19783      1.73221        -0.000305      0.000547     -0.000069
     -3.58148     -2.05086      5.18263         0.000874      0.000096      0.000157
     -4.72957     -4.19254      1.73535        -0.000539     -0.000849     -0.000602
     -1.17135     -2.07508      1.69195        -0.003019      0.000558      0.004622
     -4.90383      0.00020      1.76678        -0.001797      0.000108      0.001147
     -3.59768      2.11493     11.96450         0.002821      0.000031     -0.004202
      0.00752      0.01073      5.17806         0.000762     -0.000521     -0.000482
      2.42652     -8.31738      1.69251        -0.002821     -0.000031      0.004202
      0.00018     -4.12736     11.96506         0.003019     -0.000558     -0.004622
      3.55841     -2.00990     11.92166         0.000539      0.000849      0.000602
     -1.17868     -6.21318      8.47895        -0.000762      0.000521      0.000482
     -0.03955     -0.00462     11.92480         0.000305     -0.000547      0.000069
      3.73266     -6.20265     11.89023         0.001797     -0.000108     -0.001147
     -1.18497     -2.06633      8.50489         0.000271      0.000348     -0.000331
      2.40517      0.01919      8.51551        -0.000549     -0.000490     -0.000417
     -3.57634     -6.22164      5.14150         0.000549      0.000490      0.000417
      0.01018     -8.31126      5.17614        -0.000007     -0.000125     -0.000033
     -1.18135      2.10881      8.48087         0.000007      0.000125      0.000033
 -----------------------------------------------------------------------------------
    total drift:                               -0.000000      0.000000      0.000000
```

The levels, in eV, are:

```
on the mesh  k = 0.0000 0.0000 0.0000  highest filled 2.3035  lowest empty 4.4778
on the mesh  k = 0.3333 0.0000 0.5000  highest filled 2.2144  lowest empty 4.3913
at an edge   k = 0.0000 0.0000 0.0000  highest filled 2.3034  lowest empty 4.4777
at an edge   k = 0.2500 -0.2500 -0.2500  highest filled 2.2465  lowest empty 4.3869
```

The gap is 4.3869 − 2.3035 = 2.0834 eV.

At a target of 0.75 GPa the points were:

```
point 1
DAV:  11    -0.584551689853E+03   -0.90653E-06   -0.28523E-06  1280   0.540E-03
   1 F= -.58455169E+03 E0= -.58455169E+03  d E =-.726593E-14
  in kB       7.04304     6.98639     7.81656    -0.00398    -0.11156    -0.08883
  largest force 17.4 meV/Å
point 2
DAV:   8    -0.584560168335E+03    0.44262E-06   -0.82863E-07  1096   0.257E-03
   1 F= -.58456017E+03 E0= -.58456017E+03  d E =-.223495E-13
  in kB       7.15415     7.15200     7.33754    -0.02566    -0.14661    -0.09294
  largest force 2.8 meV/Å
```

The last point's cell, positions and forces are:

```
  volume of cell :      997.07
      direct lattice vectors                 reciprocal lattice vectors
    -7.151721045 -0.000008607  0.001411930    -0.139818542 -0.048388861  0.039929237
     3.576680570-10.331238679  0.004242324     0.000006011 -0.096779474  0.029855250
     2.412583719  4.162333370 13.492231271     0.000014630  0.000035494  0.074103160

 POSITION                                       TOTAL-FORCE (eV/Angst)
 -----------------------------------------------------------------------------------
      1.21136     -6.18784      6.73326         0.000178     -0.000095     -0.000071
     -2.37512     -4.11745      6.74193        -0.000201      0.000071     -0.000008
      1.21266     -2.05146      6.75595         0.000201     -0.000071      0.000008
      1.20629      2.08117      6.74612         0.000000      0.000000     -0.000000
      0.00000      0.00000      0.00000         0.000000      0.000000     -0.000000
     -2.37382      0.01892      6.76463        -0.000178      0.000095      0.000071
      0.00102     -7.97801      0.00415        -0.000132     -0.001898      0.000048
     -1.16348      1.80910     13.49374         0.000132      0.001898     -0.000048
      2.39746     -4.12761      8.39772         0.000157      0.000477      0.000134
      0.01576     -4.11372      5.07203        -0.000026     -0.000528     -0.000212
     -1.14100     -6.14298      1.72486         0.000372     -0.001408      0.002354
     -3.55991     -2.04130      5.10017        -0.000157     -0.000477     -0.000134
     -4.71782     -4.18446      1.72659        -0.001205      0.001493      0.001805
     -1.15889     -2.06871      1.69387         0.001196      0.001302      0.000803
     -4.87010      0.00056      1.76317        -0.002243      0.000044      0.001649
     -3.58121      2.09085     11.80186        -0.001018      0.001276     -0.000916
      0.00708      0.00846      5.09594         0.000718     -0.000533      0.000103
      2.41875     -8.25976      1.69603         0.001018     -0.001276      0.000916
     -0.00357     -4.10020     11.80402        -0.001196     -0.001302     -0.000803
      3.55536     -1.98445     11.77130         0.001205     -0.001493     -0.001805
     -1.16953     -6.17738      8.40194        -0.000718      0.000533     -0.000103
     -0.02146     -0.02594     11.77302        -0.000372      0.001408     -0.002354
      3.70765     -6.16947     11.73471         0.002243     -0.000044     -0.001649
     -1.17821     -2.05520      8.42585         0.000026      0.000528      0.000212
      2.39114      0.01758      8.43610        -0.000894     -0.000471     -0.000239
     -3.55360     -6.18649      5.06178         0.000894      0.000471      0.000239
      0.01135     -8.26289      5.09607        -0.000717      0.000800      0.000281
     -1.17381      2.09397      8.40181         0.000717     -0.000800     -0.000281
 -----------------------------------------------------------------------------------
    total drift:                                0.000000      0.000000      0.000000
```

The levels, in eV, are:

```
on the mesh  k = 0.0000 0.0000 0.0000  highest filled 2.5555  lowest empty 4.7034
on the mesh  k = 0.3333 0.0000 0.5000  highest filled 2.4516  lowest empty 4.6238
at an edge   k = 0.0000 0.0000 0.0000  highest filled 2.5555  lowest empty 4.7034
at an edge   k = 0.2500 -0.2500 -0.2500  highest filled 2.4877  lowest empty 4.6176
```

The gap is 4.6176 − 2.5555 = 2.0621 eV.

At a target of 1.50 GPa the points were:

```
point 1
DAV:  11    -0.584305090035E+03   -0.54681E-06   -0.13172E-06  1088   0.392E-03
   1 F= -.58430509E+03 E0= -.58430509E+03  d E =-.436181E-21
  in kB      14.60740    14.73797    15.77541    -0.01616    -0.13534     0.01179
  largest force 37.2 meV/Å
point 2
DAV:   8    -0.584348011136E+03    0.24973E-06   -0.39011E-06  1480   0.490E-03
   1 F= -.58434801E+03 E0= -.58434801E+03  d E =-.345489E-20
  in kB      14.60202    14.58370    14.73330    -0.03057    -0.14792    -0.07135
  largest force 10.8 meV/Å
point 3
DAV:   8    -0.584341090712E+03   -0.13921E-06   -0.36245E-07   984   0.174E-03
   1 F= -.58434109E+03 E0= -.58434109E+03  d E =-.274038E-19
  in kB      14.65451    14.68365    14.82832    -0.02459    -0.15442    -0.08690
  largest force 0.6 meV/Å
```

The last point's cell, positions and forces are:

```
  volume of cell :      965.25
      direct lattice vectors                 reciprocal lattice vectors
    -7.089592748  0.000233149  0.001958533    -0.141042242 -0.048818693  0.040502870
     3.545965457-10.239903106  0.005733821     0.000005155 -0.097638432  0.030283555
     2.390185972  4.123038935 13.292849422     0.000020779  0.000049309  0.075209385

 POSITION                                       TOTAL-FORCE (eV/Angst)
 -----------------------------------------------------------------------------------
      1.20245     -6.13440      6.63751         0.000015      0.000005      0.000022
     -2.35486     -4.08167      6.64489        -0.000024      0.000035      0.000041
      1.20142     -2.03496      6.65566         0.000024     -0.000035     -0.000041
      1.19509      2.06152      6.64642        -0.000000     -0.000000      0.000000
      0.00000      0.00000      0.00000         0.000000     -0.000000      0.000000
     -2.35589      0.01777      6.66303        -0.000015     -0.000005     -0.000022
      0.00154     -7.89974      0.00560         0.000092     -0.000572      0.000047
     -1.15498      1.78311     13.29494        -0.000092      0.000572     -0.000047
      2.37673     -4.09011      8.30276        -0.000013     -0.000126      0.000095
      0.01641     -4.07976      4.97365         0.000060      0.000090     -0.000141
     -1.15077     -6.06812      1.71600        -0.000379      0.000309      0.000102
     -3.53018     -2.02652      4.99778         0.000013      0.000126     -0.000095
     -4.69867     -4.16697      1.71672        -0.000115     -0.000347      0.000057
     -1.13741     -2.05955      1.69259        -0.000007      0.000140      0.000118
     -4.81979      0.00089      1.76131         0.000223      0.000056     -0.000500
     -3.56307      2.06108     11.60434         0.000042      0.000051     -0.000032
      0.00425      0.00702      4.99436         0.000214     -0.000110      0.000268
      2.40963     -8.17771      1.69620        -0.000042     -0.000051      0.000032
     -0.01603     -4.05708     11.60795         0.000007     -0.000140     -0.000118
      3.54522     -1.94966     11.58382         0.000115      0.000347     -0.000057
     -1.15769     -6.12365      8.30618        -0.000214      0.000110     -0.000268
     -0.00267     -0.04851     11.58454         0.000379     -0.000309     -0.000102
      3.66634     -6.11752     11.53923        -0.000223     -0.000056      0.000500
     -1.16985     -2.03687      8.32689        -0.000060     -0.000090      0.000141
      2.36832      0.01611      8.33579        -0.000015      0.000090      0.000124
     -3.52176     -6.13274      4.96475         0.000015     -0.000090     -0.000124
      0.01078     -8.18886      4.99585        -0.000070     -0.000104     -0.000113
     -1.16423      2.07223      8.30469         0.000070      0.000104      0.000113
 -----------------------------------------------------------------------------------
    total drift:                               -0.000000     -0.000000      0.000000
```

The levels, in eV, are:

```
on the mesh  k = 0.0000 0.0000 0.0000  highest filled 2.9137  lowest empty 5.0212
on the mesh  k = 0.3333 0.0000 0.5000  highest filled 2.7908  lowest empty 4.9516
at an edge   k = 0.0000 0.0000 0.0000  highest filled 2.9136  lowest empty 5.0211
at an edge   k = 0.2500 -0.2500 -0.2500  highest filled 2.8346  lowest empty 4.9431
```

The gap is 4.9431 − 2.9137 = 2.0294 eV.

At a target of 2.00 GPa the points were:

```
point 1
DAV:  11    -0.584086980600E+03   -0.29207E-06   -0.82668E-07  1064   0.315E-03
   1 F= -.58408698E+03 E0= -.58408698E+03  d E =-.303004E-14
  in kB      19.78957    19.85028    21.10780    -0.00796    -0.10676    -0.04585
  largest force 45.4 meV/Å
point 2
DAV:   8    -0.584162661973E+03    0.14099E-06   -0.51706E-06  1704   0.558E-03
   1 F= -.58416266E+03 E0= -.58416266E+03  d E =-.693232E-15
  in kB      19.51876    19.57131    19.68284    -0.03002    -0.14616    -0.00172
  largest force 11.7 meV/Å
point 3
DAV:   8    -0.584150512423E+03   -0.30359E-07   -0.48863E-07   968   0.210E-03
   1 F= -.58415051E+03 E0= -.58415051E+03  d E =-.197789E-14
  in kB      19.64909    19.67087    19.81508    -0.02429    -0.15531    -0.07704
  largest force 2.0 meV/Å
```

The last point's cell, positions and forces are:

```
  volume of cell :      947.69
      direct lattice vectors                 reciprocal lattice vectors
    -7.052193293  0.000256263  0.002028629    -0.141789900 -0.049073281  0.040812616
     3.527292668-10.185897657  0.006837485     0.000005209 -0.098152667  0.030508527
     2.377477419  4.099710420 13.189267790     0.000021806  0.000058432  0.075797127

 POSITION                                       TOTAL-FORCE (eV/Angst)
 -----------------------------------------------------------------------------------
      1.19721     -6.10298      6.58892        -0.000038     -0.000014     -0.000013
     -2.34261     -4.06055      6.59483        -0.000020      0.000013     -0.000018
      1.19519     -2.02538      6.60331         0.000020     -0.000013      0.000018
      1.18874      2.04986      6.59463         0.000000      0.000000      0.000000
      0.00000      0.00000      0.00000         0.000000      0.000000      0.000000
     -2.34463      0.01705      6.60922         0.000038      0.000014      0.000013
      0.00155     -7.85355      0.00642         0.000013     -0.000499      0.000086
     -1.14897      1.76762     13.19171        -0.000013      0.000499     -0.000086
      2.36446     -4.06762      8.25446         0.000978     -0.000290     -0.000958
      0.01699     -4.06004      4.92347        -0.000077      0.000360     -0.000415
     -1.15755     -6.02435      1.71008        -0.000368      0.000254      0.000392
     -3.51189     -2.01831      4.94367        -0.000978      0.000290      0.000958
     -4.68709     -4.15642      1.71046         0.000019     -0.000566      0.000366
     -1.12529     -2.05339      1.69221         0.001650     -0.000114     -0.001020
     -4.78949      0.00115      1.75925         0.000145     -0.000122     -0.000032
     -3.55043      2.04361     11.50167        -0.001615      0.000040      0.001148
      0.00316      0.00624      4.94158        -0.000131      0.000129     -0.000424
      2.40301     -8.12954      1.69646         0.001615     -0.000040     -0.001148
     -0.02213     -4.03254     11.50593        -0.001650      0.000114      0.001020
      3.53966     -1.92951     11.48767        -0.000019      0.000566     -0.000366
     -1.15058     -6.09217      8.25655         0.000131     -0.000129      0.000424
      0.01013     -0.06158     11.48805         0.000368     -0.000254     -0.000392
      3.64207     -6.08708     11.43888        -0.000145      0.000122      0.000032
     -1.16441     -2.02589      8.27467         0.000077     -0.000360      0.000415
      2.35543      0.01521      8.28276         0.000255     -0.000032      0.000394
     -3.50285     -6.10114      4.91537        -0.000255      0.000032     -0.000394
      0.01080     -8.14477      4.94340        -0.000896     -0.000073      0.000775
     -1.15822      2.05884      8.25474         0.000896      0.000073     -0.000775
 -----------------------------------------------------------------------------------
    total drift:                                0.000000      0.000000      0.000000
```

The levels, in eV, are:

```
on the mesh  k = 0.0000 0.0000 0.0000  highest filled 3.1240  lowest empty 5.2070
on the mesh  k = 0.3333 0.0000 0.5000  highest filled 2.9899  lowest empty 5.1430
at an edge   k = 0.0000 0.0000 0.0000  highest filled 3.1241  lowest empty 5.2071
at an edge   k = 0.2500 -0.2500 -0.2500  highest filled 3.0398  lowest empty 5.1340
```

The gap is 5.1340 − 3.1241 = 2.0099 eV.

Together, the points are:

| pressure (GPa) | volume (Å³/atom) | energy (meV/atom) | a, b, c (Å) | space group | gap (eV) | Mg–I (Å) | Te–I (Å) |
| --- | --- | --- | --- | --- | --- | --- | --- |
| -0.301 | 38.000 | 0.85 | 7.2581, 11.1012, 14.8085 | P-1 | 2.116 | 2.9337 | 2.9964 |
| 0.000 | 37.149 | 0.00 | 7.2247, 11.0466, 14.6254 | P-1 | 2.100 | 2.9255 | 2.9914 |
| 0.301 | 36.462 | 0.61 | 7.1931, 10.9983, 14.4869 | P-1 | 2.083 | 2.9179 | 2.9866 |
| 0.748 | 35.610 | 3.33 | 7.1517, 10.9323, 14.3243 | P-1 | 2.062 | 2.9075 | 2.9798 |
| 1.499 | 34.473 | 11.15 | 7.0896, 10.8355, 14.1213 | P-1 | 2.029 | 2.8916 | 2.9691 |
| 1.998 | 33.846 | 17.96 | 7.0522, 10.7783, 14.0149 | P-1 | 2.010 | 2.8820 | 2.9624 |

By 2.00 GPa the crystal's lengths have changed by -3.06% on average, and its mean bond lengths by -1.49% for Mg–I and -0.97% for Te–I. The columns of bonds follow the same pairs of atoms at every pressure, those that at rest are within 1.2 times an atom's nearest distance and under 1 Å longer than the sum of the covalent radii, or else under 1.1 times that sum, counting only a cation's distances to anions. No kind of bond shortens nearly as much as the cell, so the volume is lost largely by bending or from the spaces between the polyhedra.

The Birch–Murnaghan equation of third order is P = (3K/2)(x⁷ − x⁵)[1 + (3/4)(K′ − 4)(x² − 1)], with x = (V₀/V)^(1/3). With V₀ held at 37.149 Å³/atom, a fit to 6 points gives K = 14.8 ± 0.1 GPa and K′ = 8.19 ± 0.18, where the error bars are the standard errors of the fit. It returns the pressures -0.306 0.000 0.299 0.745 1.496 2.001 GPa, and misses none by more than 0.005. The same equation fitted to the energies, with V₀ free, gives V₀ = 37.144 Å³/atom, K = 14.8 GPa and K′ = 8.25. A single crystal under pressure has the same stress everywhere, so K should equal Reuss's bound from the elastic tensor, which is 14.7 GPa.

The parabola through the three points nearest to zero pressure gives the gap a slope of -53.9 ± 0.7 meV/GPa. Against the logarithm of the volume the slope, which is the gap's deformation potential, is +0.80 ± 0.01 eV. The error bar is the largest change as further points join the fit.

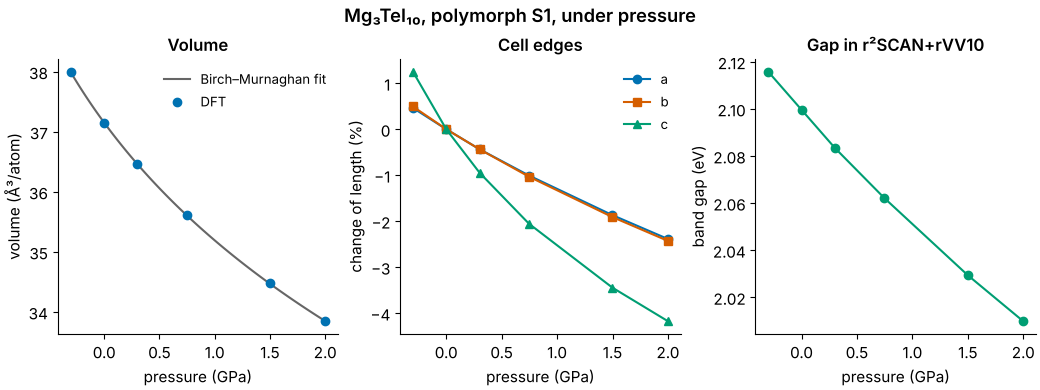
The volume of polymorph S1 against pressure (left), and the change in its cell's edges (middle) and its gap in DFT (right). That is the conventional P-1 cell of these runs, whose a, b and c at rest are 7.22, 11.05 and 14.63 Å. At 2.00 GPa the volume is 8.9% smaller than at rest.

### As a strained film

The (0 0 1) planes are the lattice's most widely spaced, with the normal (0.00, 0.00, 1.00), and are the one orientation tried for a film. That plane is stretched or squeezed equally in all directions, as a substrate would hold it, with a positive misfit for a stretch, while the atoms, the thickness and the tilt of the cell's third axis relax. The cell is bulk crystal, with no surface or interface.

At a misfit of -3.0% the points were:

```
point 1
DAV:  10    -0.584342508139E+03   -0.14359E-06   -0.10123E-05  2024   0.755E-03
   1 F= -.58434251E+03 E0= -.58434251E+03  d E =-.507461E-18
  in kB      16.88941    16.52267    -0.84332    -0.04954    -0.21559    -0.10380
  largest force 20.0 meV/Å
point 2
DAV:   8    -0.584344066232E+03   -0.33688E-06   -0.12895E-06  1224   0.294E-03
   1 F= -.58434407E+03 E0= -.58434407E+03  d E =-.853598E-17
  in kB      17.17520    16.85700     0.06872    -0.01202    -0.14548    -0.06479
  largest force 6.5 meV/Å
point 3
DAV:   8    -0.584344156224E+03   -0.79973E-07   -0.51102E-07   984   0.197E-03
   1 F= -.58434416E+03 E0= -.58434416E+03  d E =-.637029E-17
  in kB      17.12320    16.77908    -0.14432    -0.03930    -0.17015    -0.08207
  largest force 2.1 meV/Å
```

The last point's cell, positions and forces are:

```
  volume of cell :      994.45
      direct lattice vectors                 reciprocal lattice vectors
    -7.007922541  0.000000350 -0.001073360    -0.142701546 -0.049400671  0.038537934
     3.504780446-10.126374906 -0.002909409    -0.000004420 -0.098761835  0.028828084
     2.368727947  4.090806484 14.015014912    -0.000010930 -0.000024286  0.071360983

 POSITION                                       TOTAL-FORCE (eV/Angst)
 -----------------------------------------------------------------------------------
      1.18858     -6.05910      6.99457         0.000048     -0.000004      0.000014
     -2.32414     -4.03032      6.99961        -0.000076      0.000050      0.000009
      1.18973     -2.00525      7.01142         0.000076     -0.000050     -0.000009
      1.18436      2.04540      7.00751         0.000000     -0.000000     -0.000000
      0.00000      0.00000      0.00000         0.000000     -0.000000     -0.000000
     -2.32300      0.02353      7.01646        -0.000048      0.000004     -0.000014
      0.00084     -7.80526     -0.00197         0.000156     -0.000627      0.000310
     -1.13526      1.76969     14.01300        -0.000156      0.000627     -0.000310
      2.35125     -4.03692      8.69937         0.000179      0.000283     -0.000474
      0.01810     -4.02745      5.29275         0.000112     -0.000114      0.000606
     -1.13445     -6.00170      1.75840        -0.000624      0.000280      0.000085
     -3.48566     -1.99865      5.31166        -0.000179     -0.000283      0.000474
     -4.63947     -4.12600      1.75712         0.000148      0.001054      0.001751
     -1.12336     -2.03958      1.73043         0.000777     -0.000079      0.000515
     -4.76398     -0.00122      1.80878        -0.000818      0.000387      0.001414
     -3.51607      2.05226     12.28147        -0.000722     -0.000520     -0.000442
      0.01280      0.01659      5.31151        -0.000106     -0.000310      0.000870
      2.38165     -8.08783      1.72957         0.000722      0.000520      0.000442
     -0.01105     -3.99599     12.28060        -0.000777      0.000079     -0.000515
      3.50506     -1.90957     12.25391        -0.000148     -0.001054     -0.001751
     -1.14721     -6.05216      8.69952         0.000106      0.000310     -0.000870
      0.00004     -0.03387     12.25263         0.000624     -0.000280     -0.000085
      3.62956     -6.03434     12.20225         0.000818     -0.000387     -0.001414
     -1.15252     -2.00811      8.71828        -0.000112      0.000114     -0.000606
      2.34764      0.02125      8.72898         0.000001      0.000205     -0.000512
     -3.48206     -6.05682      5.28205        -0.000001     -0.000205      0.000512
      0.01523     -8.08710      5.30595        -0.000207     -0.000552      0.000896
     -1.14965      2.05153      8.70508         0.000207      0.000552     -0.000896
 -----------------------------------------------------------------------------------
    total drift:                                0.000000      0.000000      0.000000
```

The levels, in eV, are:

```
on the mesh  k = 0.0000 0.0000 0.0000  highest filled 2.6525  lowest empty 4.6959
on the mesh  k = 0.3333 0.0000 0.5000  highest filled 2.5243  lowest empty 4.6041
at an edge   k = 0.0000 0.0000 0.0000  highest filled 2.6524  lowest empty 4.6958
at an edge   k = 0.2500 -0.2500 -0.2500  highest filled 2.5774  lowest empty 4.6015
```

The gap is 4.6015 − 2.6525 = 1.9490 eV.

At a misfit of -1.5% the points were:

```
point 1
DAV:  10    -0.584581318019E+03   -0.26167E-06   -0.12114E-05  1992   0.766E-03
   1 F= -.58458132E+03 E0= -.58458132E+03  d E =-.104492E-19
  in kB       7.67925     7.47963    -0.33025    -0.03029    -0.17933    -0.06763
  largest force 10.5 meV/Å
point 2
DAV:   7    -0.584581600281E+03   -0.96984E-06   -0.26476E-06  1176   0.409E-03
   1 F= -.58458160E+03 E0= -.58458160E+03  d E =-.804671E-19
  in kB       7.69943     7.48440    -0.11033    -0.02270    -0.15011    -0.07098
  largest force 2.3 meV/Å
```

The last point's cell, positions and forces are:

```
  volume of cell :     1017.02
      direct lattice vectors                 reciprocal lattice vectors
    -7.116291939 -0.000000843 -0.000358848    -0.140524574 -0.048631348  0.038820947
     3.558977595-10.282973689  0.001260684    -0.000001452 -0.097245078  0.029023866
     2.403915484  4.147942425 13.897889422    -0.000003628  0.000007565  0.071951741

 POSITION                                       TOTAL-FORCE (eV/Angst)
 -----------------------------------------------------------------------------------
      1.20600     -6.15610      6.93669        -0.000224      0.000016     -0.000041
     -2.36131     -4.09568      6.94277         0.000139      0.000001      0.000155
      1.20791     -2.03935      6.95602        -0.000139     -0.000001     -0.000155
      1.20196      2.07397      6.94894         0.000000     -0.000000      0.000000
      0.00000      0.00000      0.00000         0.000000     -0.000000      0.000000
     -2.35940      0.02106      6.96210         0.000224     -0.000016      0.000041
      2.40494     -3.79040     13.89871        -0.000193     -0.000715     -0.000309
     -3.55834     -2.34463      0.00008         0.000193      0.000715      0.000309
      2.38686     -4.10397      8.61972         0.000230     -0.000416     -0.001445
      0.01711     -4.09277      5.25619        -0.000388      0.000313      0.000976
     -1.13227     -6.11629      1.74615         0.000886     -0.000481      0.001205
     -3.54026     -2.03106      5.27907        -0.000230      0.000416      0.001445
     -4.69110     -4.16403      1.74885         0.000330     -0.000145     -0.000077
     -1.15382     -2.05863      1.71341         0.001176     -0.001011     -0.001709
     -4.84763      0.00052      1.78653        -0.000902     -0.000323     -0.000071
     -3.55945      2.08648     12.18576        -0.001033     -0.000192      0.001382
      0.01183      0.01223      5.27695         0.000268      0.000311      0.001103
      2.40605     -8.22151      1.71303         0.001033      0.000192     -0.001382
      0.00042     -4.07640     12.18538        -0.001176      0.001011      0.001709
      3.53771     -1.97100     12.14995        -0.000330      0.000145      0.000077
     -1.16523     -6.14726      8.62184        -0.000268     -0.000311     -0.001103
     -0.02113     -0.01874     12.15265        -0.000886      0.000481     -0.001205
      3.69423     -6.13556     12.11227         0.000902      0.000323      0.000071
     -1.17051     -2.04226      8.64260         0.000388     -0.000313     -0.000976
      2.38284      0.01933      8.65328        -0.000018     -0.000364     -0.001179
     -3.53624     -6.15436      5.24551         0.000018      0.000364      0.001179
      0.01388     -8.21849      5.27465        -0.000034      0.000124      0.001436
     -1.16728      2.08346      8.62414         0.000034     -0.000124     -0.001436
 -----------------------------------------------------------------------------------
    total drift:                                0.000000      0.000000      0.000000
```

The levels, in eV, are:

```
on the mesh  k = 0.0000 0.0000 0.0000  highest filled 2.3712  lowest empty 4.5002
on the mesh  k = 0.3333 0.0000 0.5000  highest filled 2.2711  lowest empty 4.4071
at an edge   k = 0.0000 0.0000 0.0000  highest filled 2.3712  lowest empty 4.5002
at an edge   k = 0.2500 -0.2500 -0.2500  highest filled 2.3105  lowest empty 4.4051
```

The gap is 4.4051 − 2.3712 = 2.0339 eV.

At a misfit of +1.5% the points were:

```
point 1
DAV:  11    -0.584582278463E+03   -0.13437E-05   -0.42769E-06  1520   0.590E-03
   1 F= -.58458228E+03 E0= -.58458228E+03  d E =-.120905E-12
  in kB      -6.93216    -6.41888     0.47487    -0.03080    -0.16068    -0.16686
  largest force 15.6 meV/Å
point 2
DAV:   8    -0.584583316880E+03    0.28747E-06   -0.21445E-06  1264   0.365E-03
   1 F= -.58458332E+03 E0= -.58458332E+03  d E =-.393426E-13
  in kB      -7.22389    -6.76074    -0.22946    -0.01967    -0.15489    -0.07636
  largest force 7.5 meV/Å
```

The last point's cell, positions and forces are:

```
  volume of cell :     1063.94
      direct lattice vectors                 reciprocal lattice vectors
    -7.333029517 -0.000000166 -0.000816166    -0.136373672 -0.047199524  0.039419575
     3.667372847-10.596162719 -0.000018538    -0.000003278 -0.094374973  0.029474269
     2.477963037  4.276373801 13.692987121    -0.000008129 -0.000002941  0.073032474

 POSITION                                       TOTAL-FORCE (eV/Angst)
 -----------------------------------------------------------------------------------
      1.24158     -6.34228      6.82339         0.000286     -0.000260      0.000094
     -2.43376     -4.21967      6.83475        -0.000306     -0.000148     -0.000007
      1.24606     -2.10012      6.85740         0.000306      0.000148      0.000007
      1.23898      2.13819      6.84649         0.000000     -0.000000     -0.000000
      0.00000      0.00000      0.00000         0.000000     -0.000000     -0.000000
     -2.42928      0.02249      6.86877        -0.000286      0.000260     -0.000094
      2.47913     -3.94113     13.69247         0.000009     -0.001852     -0.000223
     -3.66683     -2.37866     -0.00032        -0.000009      0.001852      0.000223
      2.45917     -4.23511      8.46562        -0.000486      0.000949      0.002687
      0.01590     -4.21317      5.18897        -0.000377     -0.000475     -0.000721
     -1.12646     -6.36502      1.72069         0.001928     -0.004153      0.005876
     -3.64687     -2.08468      5.22653         0.000486     -0.000949     -0.002687
     -4.79363     -4.22687      1.72611         0.001334      0.003194      0.004016
     -1.21819     -2.08938      1.67650         0.001183     -0.002790      0.001989
     -5.01581      0.00027      1.74867        -0.003640      0.000182      0.005609
     -3.63763      2.18473     12.01622        -0.001073     -0.002992     -0.001896
      0.01280      0.01176      5.22273         0.001039     -0.000580     -0.002814
      2.44993     -8.50452      1.67594         0.001073      0.002992      0.001896
      0.03050     -4.23040     12.01565        -0.001183      0.002790     -0.001989
      3.60593     -2.09292     11.96604        -0.001334     -0.003194     -0.004016
     -1.20049     -6.33155      8.46943        -0.001039      0.000580      0.002814
     -0.06124      0.04523     11.97146        -0.001928      0.004153     -0.005876
      3.82812     -6.32006     11.94349         0.003640     -0.000182     -0.005609
     -1.20359     -2.10662      8.50319         0.000377      0.000475      0.000721
      2.45483      0.02059      8.51797        -0.000376     -0.000580      0.000879
     -3.64252     -6.34037      5.17418         0.000376      0.000580     -0.000879
      0.01325     -8.47584      5.21853        -0.000828      0.001471     -0.004287
     -1.20094      2.15605      8.47362         0.000828     -0.001471      0.004287
 -----------------------------------------------------------------------------------
    total drift:                                0.000000      0.000000      0.000000
```

The levels, in eV, are:

```
on the mesh  k = 0.0000 0.0000 0.0000  highest filled 1.8723  lowest empty 4.0854
on the mesh  k = 0.3333 0.0000 0.5000  highest filled 1.8123  lowest empty 4.0221
at an edge   k = 0.0000 0.0000 0.0000  highest filled 1.8723  lowest empty 4.0854
at an edge   k = 0.2500 -0.2500 -0.2500  highest filled 1.8363  lowest empty 4.0195
```

The gap is 4.0195 − 1.8723 = 2.1472 eV.

At a misfit of +3.0% the points were:

```
point 1
DAV:  12    -0.584390377567E+03   -0.18676E-06   -0.19590E-06  1096   0.386E-03
   1 F= -.58439038E+03 E0= -.58439038E+03  d E =-.471199E-17
  in kB     -12.55881   -11.47379     1.08744    -0.00311    -0.12065    -0.14638
  largest force 21.3 meV/Å
point 2
DAV:   8    -0.584393246695E+03   -0.55486E-07   -0.27353E-06  1344   0.418E-03
   1 F= -.58439325E+03 E0= -.58439325E+03  d E =-.531162E-20
  in kB     -13.04454   -12.00420    -0.17455    -0.01509    -0.16034    -0.07640
  largest force 4.1 meV/Å
```

The last point's cell, positions and forces are:

```
  volume of cell :     1086.10
      direct lattice vectors                 reciprocal lattice vectors
    -7.441400113 -0.000003849 -0.002455151    -0.134396419 -0.046515223  0.039797725
     3.721568251-10.752749977 -0.000028025    -0.000009764 -0.093002922  0.029738601
     2.517587435  4.340460609 13.574952448    -0.000024307 -0.000008605  0.073672342

 POSITION                                       TOTAL-FORCE (eV/Angst)
 -----------------------------------------------------------------------------------
      1.26041     -6.43587      6.75925         0.000351      0.000070      0.000064
     -2.46928     -4.28192      6.77230        -0.000085      0.000057     -0.000058
      1.26704     -2.13037      6.80017         0.000085     -0.000057      0.000058
      1.25879      2.17023      6.78748         0.000000      0.000000     -0.000000
      0.00000      0.00000      0.00000         0.000000      0.000000     -0.000000
     -2.46265      0.02357      6.81322        -0.000351     -0.000070     -0.000064
      2.51876     -4.02609     13.57357         0.000549     -0.001770      0.000438
     -3.72100     -2.38620     -0.00110        -0.000549      0.001770     -0.000438
      2.49542     -4.30135      8.38041        -0.000075      0.000483      0.000105
      0.01602     -4.27381      5.14720        -0.000112     -0.000601     -0.000864
     -1.12236     -6.50158      1.71033        -0.000121     -0.002402      0.003318
     -3.69766     -2.11094      5.19206         0.000075     -0.000483     -0.000105
     -4.84595     -4.24534      1.71593         0.000569      0.001759      0.002615
     -1.25217     -2.10040      1.65864         0.001837     -0.000979      0.000195
     -5.10237      0.00033      1.73484        -0.001656      0.000058      0.002828
     -3.67163      2.24023     11.91311        -0.002291     -0.002435      0.000069
      0.01565      0.01125      5.18743        -0.000121     -0.000529     -0.000068
      2.46939     -8.65253      1.65935         0.002291      0.002435     -0.000069
      0.04992     -4.31189     11.91383        -0.001837      0.000979     -0.000195
      3.64371     -2.16695     11.85654        -0.000569     -0.001759     -0.002615
     -1.21789     -6.42355      8.38504         0.000121      0.000529      0.000068
     -0.07988      0.08929     11.86214         0.000121      0.002402     -0.003318
      3.90013     -6.41262     11.83763         0.001656     -0.000058     -0.002828
     -1.21827     -2.13848      8.42526         0.000112      0.000601      0.000864
      2.49209      0.02071      8.44345        -0.000683     -0.000245      0.000962
     -3.69434     -6.43300      5.12902         0.000683      0.000245     -0.000962
      0.01411     -8.60502      5.18241        -0.000367      0.000286      0.000034
     -1.21635      2.19273      8.39006         0.000367     -0.000286     -0.000034
 -----------------------------------------------------------------------------------
    total drift:                                0.000000      0.000000     -0.000000
```

The levels, in eV, are:

```
on the mesh  k = 0.0000 0.0000 0.0000  highest filled 1.7338  lowest empty 3.8757
on the mesh  k = 0.0000 0.5000 0.0000  highest filled 1.6539  lowest empty 3.8319
at an edge   k = 0.0000 0.0000 0.0000  highest filled 1.7338  lowest empty 3.8756
at an edge   k = 0.2500 -0.2500 -0.2500  highest filled 1.6504  lowest empty 3.8492
```

The gap is 3.8319 − 1.7338 = 2.0981 eV.

The stress that the unstrained cell keeps does work on any strain, which would favour one sign. So the strain energy is the energy less V₀ σ₀:ε, where ε is the whole strain of the relaxed cell. Together, the points are:

| misfit (%) | energy (meV/atom) | strain energy (meV/atom) | from the elastic tensor (meV/atom) | mean tension in the plane (GPa) | strain along the normal (%) | space group | gap (eV) |
| --- | --- | --- | --- | --- | --- | --- | --- |
| -3.0 | 11.04 | 11.24 | 10.10 | -1.727 | 1.61 | P-1 | 1.949 |
| -1.5 | 2.56 | 2.66 | 2.52 | -0.791 | 0.77 | P-1 | 2.034 |
| 0.0 | 0.00 | 0.00 | 0.00 | 0.000 | 0.00 | P-1 | 2.100 |
| 1.5 | 2.50 | 2.40 | 2.52 | 0.668 | -0.72 | P-1 | 2.147 |
| 3.0 | 9.29 | 9.09 | 10.10 | 1.222 | -1.58 | P-1 | 2.098 |

The elastic tensor gives this plane a biaxial modulus M of 48.4 GPa, an energy of M e² per volume, and a strain along the normal of -0.53 e. The strain energies depart from that as the response stops being linear.

A strain can split a band edge or change which band it is, so the gap's slope is given for each side, from the unstrained point and the nearest other. For each 1% by which the misfit rises it is +44 ± 6 meV when squeezed and +32 ± 32 meV when stretched. The error bar is the change when the further point is used instead.

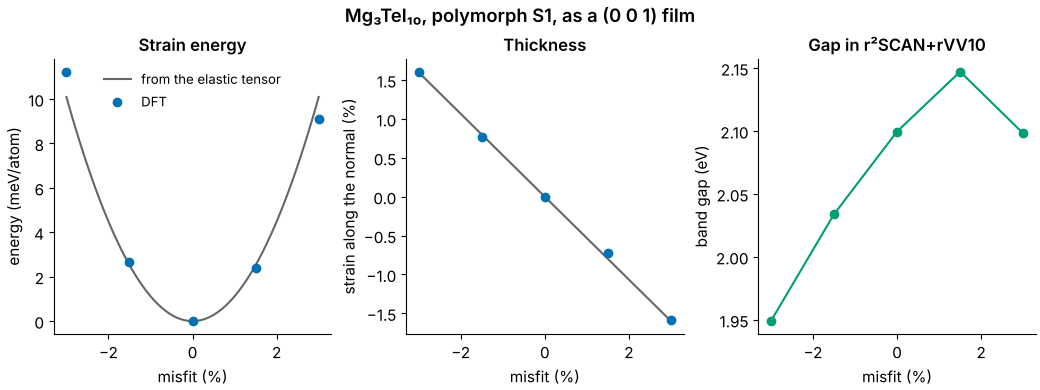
The strain energy of polymorph S1 when its (0 0 1) plane is stretched or squeezed equally in all directions (left), and its strain along the normal (middle) and its gap in DFT (right). The grey lines are what the elastic tensor predicts.

### How far to trust it

The error bars are those of the fits, and leave out the functional's error and the effect of temperature. These runs follow this polymorph alone, in its own cell and symmetry, so they would miss most transitions. These gaps are those of r²SCAN+rVV10, which are usually too small, so their changes mean more than their sizes.
